# Phonon polaritons: Li2Cr2AsBr5, polymorph S634

The nominal charges in Li2Cr2AsBr5 are Li +1, Cr +3, As -3 and Br -1.

The modes are from r²SCAN+rVV10 with a Hubbard U of 3.8 eV on Cr, and the response to a field from HSE06, in our DFT code. The log of the vibrations tells of the spins and the U.

Light and a polar vibration of the same frequency mix into a phonon polariton. Its wave vector is k = 2πν√ε(ν), where ε(ν) is ε∞ plus each mode's S/(ν₀² − ν²). The strengths S follow from the Born charges and the modes, and are printed in the log of the infrared spectrum.

With ε∞ of 6.281, 4.142 and 4.445 along x, y and z, and without damping, these give the following. A dash marks a negative permittivity, at which no wave travels. Only the diagonal is used, which is approximate in a crystal of this low symmetry.

| cm⁻¹ | ε xx | ε yy | ε zz | k/2π along x, y, z's fields (cm⁻¹) |
| --- | --- | --- | --- | --- |
| 5.4 | 10.86 | 7.19 | 8.23 | 18 14 15 |
| 10.4 | 10.88 | 7.21 | 8.25 | 34 28 30 |
| 15.4 | 10.92 | 7.25 | 8.27 | 51 41 44 |
| 20.4 | 10.97 | 7.31 | 8.31 | 68 55 59 |
| 25.4 | 11.04 | 7.40 | 8.36 | 84 69 73 |
| 30.4 | 11.15 | 7.57 | 8.43 | 101 84 88 |
| 35.4 | 11.29 | 7.99 | 8.54 | 119 100 103 |
| 40.4 | 11.54 | 12.54 | 9.13 | 137 143 122 |
| 45.4 | 12.04 | 6.25 | 8.57 | 158 113 133 |
| 50.4 | 9.74 | 6.59 | 8.85 | 157 129 150 |
| 55.4 | 13.11 | 6.85 | 22.38 | 201 145 262 |
| 60.4 | 11.25 | 7.27 | 9.49 | 203 163 186 |
| 65.4 | 3.78 | 5.35 | 2.46 | 127 151 103 |
| 70.4 | 12.28 | 7.85 | 11.73 | 247 197 241 |
| 75.4 | 13.21 | 8.40 | 9.41 | 274 219 231 |
| 80.4 | 21.67 | 8.05 | 11.13 | 374 228 268 |
| 85.4 | 13.59 | 8.52 | 10.17 | 315 249 272 |
| 90.4 | 4.77 | 8.43 | 6.20 | 198 263 225 |
| 95.4 | 9.82 | -0.87 | 9.50 | 299 – 294 |
| 100.4 | 13.12 | 9.20 | 14.61 | 364 305 384 |
| 105.4 | 8.66 | 9.08 | 4.56 | 310 318 225 |
| 110.4 | 5.13 | -54.00 | -3.68 | 250 – – |
| 115.4 | 10.77 | 5.90 | 11.03 | 379 280 383 |
| 120.4 | 18.75 | 9.10 | 8.61 | 521 363 353 |
| 125.4 | 9.39 | 7.26 | 8.57 | 384 338 367 |
| 130.4 | 3.56 | 0.35 | 3.63 | 246 77 249 |
| 135.4 | 12.80 | 5.45 | 8.80 | 484 316 402 |
| 140.4 | 11.15 | 6.38 | 9.24 | 469 355 427 |
| 145.4 | 14.22 | 7.00 | 10.11 | 548 385 462 |
| 150.4 | 19.04 | 20.97 | 12.74 | 656 689 537 |
| 155.4 | -128.00 | -4.01 | -34.54 | – – – |
| 160.4 | 29.49 | 7.47 | 22.49 | 871 439 761 |
| 165.4 | -9.20 | 7.04 | -2.92 | – 439 – |
| 170.4 | 6.21 | 8.72 | 6.32 | 425 503 428 |
| 175.4 | -570.21 | -66.73 | -89.01 | – – – |
| 180.4 | 5.85 | 15.37 | 14.55 | 436 707 688 |
| 185.4 | 2.79 | -2.99 | 2.70 | 310 – 305 |
| 190.4 | 6.00 | 5.42 | 4.76 | 466 443 415 |
| 195.4 | 12.30 | 25.54 | 15.33 | 685 988 765 |
| 200.4 | 9.11 | 7.52 | 13.36 | 605 550 732 |
| 205.4 | 11.71 | 20.66 | 42.63 | 703 934 1341 |
| 210.4 | 12.59 | 67.09 | 37.58 | 746 1723 1290 |
| 215.4 | 15.21 | -3.77 | -9.70 | 840 – – |
| 220.4 | 22.98 | 5.48 | 6.48 | 1056 516 561 |
| 225.4 | 79.88 | 12.82 | 17.17 | 2015 807 934 |
| 230.4 | -3.49 | 4.73 | 2.56 | – 501 368 |
| 235.4 | 22.21 | 8.81 | 23.96 | 1109 699 1152 |
| 240.4 | -21.15 | 22.00 | -24.67 | – 1128 – |
| 245.4 | -3.43 | -0.55 | -7.15 | – – – |
| 250.4 | 6.47 | 13.99 | -1.54 | 637 937 – |
| 255.4 | -0.37 | -4.57 | 0.10 | – – 81 |
| 260.4 | 19.87 | 10.86 | 3.93 | 1161 858 516 |
| 265.4 | -1.80 | 6.68 | 2.00 | – 686 375 |
| 270.4 | -8.92 | -32.33 | 1.16 | – – 292 |
| 275.4 | 0.92 | -3.20 | 4.36 | 264 – 575 |
| 280.4 | 3.60 | 1.11 | 8.38 | 532 295 812 |
| 285.4 | 2.32 | -1.69 | -2.08 | 434 – – |
| 290.4 | 5.55 | 1.11 | 5.38 | 684 305 673 |
| 295.4 | 59.12 | 2.29 | 91.51 | 2271 447 2826 |
| 300.4 | 1.68 | 3.20 | -1.20 | 389 538 – |
| 305.4 | 3.96 | 4.59 | 2.40 | 608 654 473 |
| 310.4 | 5.77 | 12.80 | 9.78 | 746 1110 970 |
| 315.4 | 6.84 | 1.32 | 1.33 | 825 362 363 |
| 320.4 | 11.26 | 4.66 | 4.91 | 1075 692 710 |
| 325.4 | 7.16 | 4.89 | 3.81 | 871 719 635 |
| 330.4 | 214.08 | 109.82 | 103.79 | 4834 3462 3366 |
| 335.4 | -5.74 | -1.87 | -1.82 | – – – |
| 340.4 | -0.85 | 0.81 | 0.83 | – 306 310 |
| 345.4 | 0.89 | 1.94 | 2.02 | 326 481 490 |
| 350.4 | 1.83 | 2.77 | 2.93 | 474 583 600 |
| 355.4 | 2.45 | 3.68 | 3.97 | 557 682 708 |
| 360.4 | 2.91 | 5.25 | 5.80 | 615 826 868 |
| 365.4 | 3.28 | 11.88 | 13.61 | 661 1259 1348 |
| 370.4 | 3.59 | -7.67 | -9.48 | 702 – – |
| 375.4 | 3.92 | -0.75 | -1.31 | 744 – – |
| 380.4 | 4.39 | 0.80 | 0.55 | 797 340 281 |
| 385.4 | 6.58 | 2.29 | 2.49 | 989 583 608 |
| 390.4 | 2.80 | 1.11 | 0.72 | 653 411 332 |
| 395.4 | 3.65 | 1.68 | 1.47 | 756 513 479 |
| 400.4 | 3.95 | 1.97 | 1.82 | 796 562 540 |
| 405.4 | 4.14 | 2.17 | 2.06 | 824 597 582 |
| 410.4 | 4.27 | 2.32 | 2.25 | 848 625 615 |
| 415.4 | 4.39 | 2.45 | 2.40 | 870 650 643 |
| 420.4 | 4.48 | 2.55 | 2.53 | 890 672 668 |
| 425.4 | 4.57 | 2.65 | 2.64 | 909 692 691 |
| 430.4 | 4.65 | 2.73 | 2.73 | 928 711 711 |
| 435.4 | 4.71 | 2.80 | 2.82 | 945 728 731 |
| 440.4 | 4.78 | 2.86 | 2.89 | 963 745 749 |
| 445.4 | 4.84 | 2.92 | 2.96 | 979 761 767 |
| 450.4 | 4.89 | 2.97 | 3.03 | 996 777 784 |
| 455.4 | 4.94 | 3.02 | 3.09 | 1012 792 800 |
| 460.4 | 4.99 | 3.07 | 3.14 | 1028 806 816 |
| 465.4 | 5.03 | 3.11 | 3.19 | 1044 821 831 |
| 470.4 | 5.07 | 3.15 | 3.23 | 1059 834 846 |
| 475.4 | 5.11 | 3.18 | 3.28 | 1075 848 861 |
| 480.4 | 5.15 | 3.22 | 3.32 | 1090 862 875 |
| 485.4 | 5.18 | 3.25 | 3.35 | 1105 875 889 |

Where some of the whole tensor's principal values are negative and others positive the crystal is hyperbolic, and guides light on cones. These are the ranges over which the number of negative values stays the same, leaving out those narrower than 3 cm⁻¹:

| From (cm⁻¹) | To (cm⁻¹) | Signs |
| --- | --- | --- |
| 163 | 172 | one principal value negative |
| 183 | 187 | one principal value negative |
| 196 | 199 | one principal value negative |
| 207 | 210 | one principal value negative |
| 215 | 219 | one principal value negative |
| 229 | 238 | one principal value negative |
| 246 | 253 | one principal value negative |
| 256 | 260 | one principal value negative |
| 262 | 269 | one principal value negative |
| 270 | 291 | one principal value negative |
| 296 | 309 | one principal value negative |
| 312 | 320 | one principal value negative |
| 323 | 328 | one principal value negative |
| 331 | 352 | one principal value negative |
| 368 | 386 | one principal value negative |

A flat face binds a surface polariton near where ε rises through −1, and a small sphere resonates where it rises through −2. Taking each axis as if it were isotropic, and leaving out crossings that lie within 1 cm⁻¹ of a mode with strength along that axis:

| Axis | ε = −1 (cm⁻¹) | ε = −2 (cm⁻¹) |
| --- | --- | --- |
| x | 123, 156, 167, 178, 184, 231, 247, 255, 266, 273, 298, 340 | 156, 167, 177, 184, 231, 246, 255, 265, 272, 298, 339 |
| y | 186, 208, 212, 216, 245, 256, 263, 278, 286, 314, 336, 375 | 186, 208, 212, 216, 245, 256, 263, 277, 285, 313, 335, 373 |
| z | 166, 185, 189, 212, 217, 230, 251, 254, 263, 286, 301, 314, 336, 376, 388 | 166, 185, 212, 216, 230, 250, 285, 300, 313, 335, 374 |

With a break of under 0.5 cm⁻¹ taken as none, the widest band in which ε is under −1 is 330.6–340.1 cm⁻¹ along x, 269.4–277.8 cm⁻¹ along y and 238.1–251.0 cm⁻¹ along z. Such a band can end within 1 cm⁻¹ of a mode, and so at a crossing that the table leaves out.

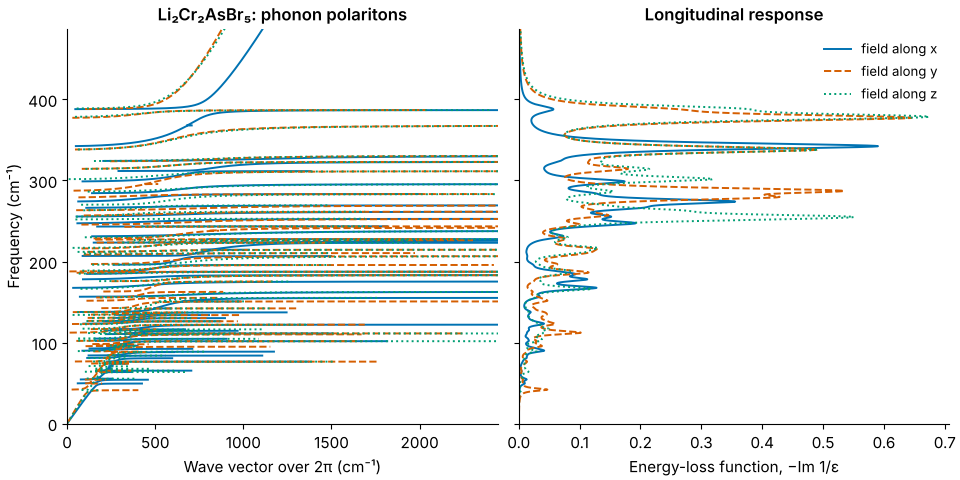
Left: the dispersion of light in polymorph S634 of Li2Cr2AsBr5, without damping, for a field along each Cartesian axis. No wave travels where a curve is missing. Right: the energy-loss function with the assumed widths, which peaks at the longitudinal frequencies.

The widest ranges over which it is hyperbolic without a break, on a grid with steps of 0.08 cm⁻¹, are 226–260, 262–291 and 331–352 cm⁻¹.
